# The orderings of CsRbTlCoCl6 on framework F4

The nominal charges in CsRbTlCoCl6 are Cs +1, Rb +1, Tl +1, Co +3 and Cl -1. This lists ways in which its elements can be arranged on one framework, each relaxed, atoms and cell together. These energies come from a learned interatomic potential, not from DFT, and are for static structures at zero pressure.

Framework F4 was taken from state S3948. In its cell of 60 atoms, Rb, Cs and Tl share sites, which gives 17153136 arrangements. With the shared sites taken as alike it has space group P-1, and 2 symmetry operations map the cell on itself. 1517 distinct ones were relaxed. A lattice cluster expansion proposed most of them, by importance sampling, but every energy is the potential's own. In 81 the atoms left the framework as they relaxed.

The mean cell, in Å and degrees: a 7.318, b 12.994, c 18.997, α 110.1, β 99.0, γ 92.0
Its other atoms, in fractional coordinates:
Co 0.853 0.158 0.665
Co 0.481 0.507 0.000
Co 0.341 0.663 0.663
Co 0.168 0.832 0.332
Co 0.667 0.333 0.334
Co 0.993 0.002 0.002
Cl 0.729 0.476 0.075
Cl 0.580 0.437 0.443
Cl 0.390 0.344 0.269
Cl 0.716 0.046 0.991
Cl 0.261 0.505 0.575
Cl 0.908 0.845 0.910
Cl 0.065 0.706 0.646
Cl 0.270 0.959 0.012
Cl 0.756 0.230 0.225
Cl 0.617 0.618 0.679
Cl 0.993 0.792 0.410
Cl 0.102 0.127 0.740
Cl 0.045 0.189 0.589
Cl 0.419 0.823 0.753
Cl 0.429 0.799 0.402
Cl 0.776 0.488 0.321
Cl 0.344 0.872 0.256
Cl 0.524 0.689 0.073
Cl 0.675 0.535 0.925
Cl 0.944 0.322 0.398
Cl 0.132 0.654 0.255
Cl 0.051 0.078 0.919
Cl 0.205 0.010 0.410
Cl 0.288 0.477 0.075
Cl 0.273 0.593 0.746
Cl 0.412 0.734 0.581
Cl 0.811 0.976 0.592
Cl 0.605 0.190 0.590
Cl 0.662 0.129 0.741
Cl 0.895 0.340 0.739
Cl 0.934 0.927 0.084
Cl 0.557 0.178 0.346
Cl 0.908 0.864 0.263
Cl 0.439 0.326 0.927
Cl 0.081 0.158 0.092
Cl 0.233 0.538 0.925
The shared sites:
1 0.950 0.320 0.913
2 0.577 0.974 0.159
3 0.590 0.658 0.240
4 0.477 0.761 0.918
5 0.757 0.692 0.503
6 0.858 0.903 0.746
7 0.744 0.008 0.425
8 0.424 0.060 0.855
9 0.856 0.416 0.586
10 0.911 0.606 0.813
11 0.388 0.347 0.750
12 0.216 0.566 0.411
13 0.020 0.398 0.184
14 0.295 0.973 0.579
15 0.478 0.252 0.081
16 0.118 0.098 0.255
17 0.315 0.267 0.481
18 0.037 0.690 0.087

Each line gives the elements on the shared sites in that order, the space group before relaxing if it isn't P1, the number of arrangements that symmetry makes the same as this one, the relaxed volume in Å³/atom, and the energy in meV per atom above the lowest state of CsRbTlCoCl6 that the search found. These are the 100 lowest of the 1517, in no order.

Cs Rb Tl Cs Tl Cs Rb Tl Rb Tl Cs Rb Tl Cs Rb Rb Tl Cs, ×2, 27.28, +55.6
Cs Tl Cs Cs Tl Rb Rb Tl Cs Tl Rb Rb Tl Cs Rb Rb Tl Cs, ×2, 27.27, +57.4
Cs Tl Cs Rb Tl Rb Cs Tl Rb Tl Cs Rb Tl Cs Rb Rb Tl Cs, P-1, ×1, 27.26, +56.9
Cs Tl Rb Rb Tl Cs Cs Tl Rb Tl Rb Rb Tl Cs Cs Rb Tl Cs, ×2, 27.26, +57.0
Cs Tl Rb Rb Tl Cs Rb Tl Cs Tl Cs Rb Tl Cs Rb Rb Tl Cs, ×2, 27.20, +54.3
Cs Tl Rb Cs Tl Cs Cs Tl Rb Tl Rb Rb Tl Cs Rb Rb Tl Cs, ×2, 27.23, +54.9
Cs Tl Rb Rb Tl Rb Cs Tl Rb Tl Cs Cs Tl Cs Rb Rb Tl Cs, ×2, 27.24, +57.1
Cs Tl Rb Cs Tl Rb Cs Tl Rb Tl Cs Rb Tl Cs Rb Rb Tl Cs, ×2, 27.23, +54.8
Cs Tl Rb Rb Tl Rb Cs Tl Rb Tl Cs Rb Tl Cs Cs Rb Tl Cs, ×2, 27.25, +56.8
Cs Tl Rb Cs Tl Cs Rb Tl Tl Tl Cs Rb Rb Cs Rb Rb Tl Cs, ×2, 27.30, +55.5
Cs Tl Rb Cs Tl Cs Rb Tl Rb Tl Rb Rb Tl Cs Cs Rb Tl Cs, ×2, 27.22, +54.6
Cs Tl Rb Cs Tl Cs Rb Tl Cs Tl Cs Rb Rb Cs Tl Rb Tl Rb, ×2, 27.30, +57.3
Cs Tl Cs Cs Tl Cs Cs Tl Rb Tl Cs Rb Tl Rb Rb Rb Tl Rb, P-1, ×1, 27.25, +56.6
Cs Tl Rb Cs Tl Cs Cs Tl Rb Tl Cs Tl Rb Rb Rb Rb Tl Cs, ×2, 27.33, +57.7
Cs Tl Cs Cs Tl Cs Rb Tl Rb Tl Rb Rb Tl Cs Rb Rb Tl Cs, ×2, 27.23, +54.9
Cs Rb Tl Cs Tl Rb Rb Tl Cs Tl Cs Rb Tl Cs Rb Rb Tl Cs, ×2, 27.30, +57.5
Cs Tl Rb Rb Tl Cs Rb Tl Cs Tl Cs Rb Tl Rb Rb Cs Tl Cs, ×2, 27.21, +56.3
Rb Tl Rb Cs Tl Cs Rb Tl Rb Tl Cs Rb Tl Rb Cs Cs Tl Cs, ×2, 27.25, +56.7
Cs Tl Rb Cs Tl Cs Cs Tl Rb Tl Cs Rb Tl Rb Cs Rb Tl Rb, ×2, 27.24, +56.3
Cs Tl Rb Rb Tl Cs Cs Tl Rb Tl Cs Rb Tl Cs Rb Tl Rb Cs, ×2, 27.32, +57.6
Cs Tl Rb Rb Tl Rb Cs Tl Cs Tl Cs Rb Tl Cs Rb Rb Tl Cs, ×2, 27.23, +56.5
Rb Tl Rb Cs Tl Rb Cs Tl Rb Tl Cs Rb Tl Cs Cs Rb Tl Cs, ×2, 27.26, +57.2
Rb Tl Cs Rb Tl Cs Rb Tl Cs Tl Cs Rb Tl Cs Rb Rb Tl Cs, ×2, 27.27, +57.2
Cs Tl Cs Cs Tl Cs Rb Tl Rb Tl Rb Rb Tl Cs Rb Cs Tl Rb, ×2, 27.27, +57.4
Cs Tl Tl Cs Tl Cs Rb Tl Cs Tl Cs Rb Rb Rb Rb Rb Tl Cs, ×2, 27.30, +57.0
Cs Tl Rb Rb Tl Cs Cs Tl Rb Tl Cs Rb Tl Rb Rb Cs Tl Cs, ×2, 27.24, +56.9
Cs Tl Rb Cs Tl Cs Rb Tl Cs Tl Cs Rb Tl Rb Cs Rb Tl Rb, P-1, ×1, 27.21, +55.5
Cs Tl Rb Cs Tl Cs Rb Tl Rb Tl Rb Rb Tl Cs Cs Cs Tl Rb, ×2, 27.24, +56.6
Cs Tl Rb Cs Tl Cs Rb Tl Cs Tl Cs Cs Tl Rb Rb Rb Tl Rb, ×2, 27.23, +56.0
Cs Tl Rb Cs Tl Cs Rb Tl Rb Tl Cs Rb Tl Cs Rb Rb Tl Cs, P-1, ×1, 27.17, +52.4
Rb Tl Rb Cs Tl Cs Cs Tl Rb Tl Rb Rb Tl Cs Cs Rb Tl Cs, ×2, 27.29, +57.4
Cs Tl Rb Rb Tl Cs Rb Tl Rb Tl Cs Rb Tl Cs Cs Rb Tl Cs, ×2, 27.19, +54.3
Cs Tl Rb Rb Tl Cs Cs Tl Cs Tl Rb Rb Tl Cs Rb Rb Tl Cs, ×2, 27.26, +56.9
Rb Tl Cs Cs Tl Cs Rb Tl Rb Tl Cs Rb Rb Cs Rb Tl Tl Cs, ×2, 27.34, +57.7
Cs Tl Rb Cs Tl Rb Rb Tl Rb Tl Rb Cs Tl Cs Cs Rb Tl Cs, ×2, 27.25, +57.0
Cs Tl Rb Cs Tl Cs Rb Tl Tl Tl Cs Rb Tl Cs Rb Rb Rb Cs, ×2, 27.29, +55.6
Cs Rb Rb Cs Tl Cs Tl Tl Rb Tl Cs Rb Tl Cs Rb Rb Tl Cs, ×2, 27.28, +55.5
Cs Tl Rb Cs Tl Cs Cs Tl Cs Tl Cs Rb Tl Rb Rb Rb Tl Rb, ×2, 27.24, +56.1
Cs Tl Rb Rb Tl Cs Rb Tl Cs Tl Rb Cs Tl Cs Rb Rb Tl Cs, ×2, 27.26, +57.0
Cs Tl Rb Rb Tl Cs Cs Tl Rb Tl Cs Rb Tl Cs Rb Rb Tl Cs, ×2, 27.22, +54.8
Cs Tl Rb Cs Tl Cs Rb Tl Cs Tl Rb Rb Tl Cs Rb Rb Tl Cs, ×2, 27.21, +54.7
Cs Tl Rb Cs Tl Cs Rb Tl Rb Tl Cs Tl Tl Rb Cs Rb Rb Cs, ×2, 27.30, +56.9
Cs Rb Rb Cs Tl Cs Rb Tl Tl Tl Cs Rb Tl Cs Rb Rb Tl Cs, ×2, 27.29, +55.7
Cs Tl Rb Cs Tl Cs Rb Tl Rb Tl Cs Cs Tl Cs Rb Rb Tl Rb, ×2, 27.20, +54.1
Rb Tl Rb Cs Tl Cs Rb Tl Cs Tl Cs Cs Tl Cs Rb Rb Tl Rb, ×2, 27.25, +56.6
Cs Rb Rb Cs Tl Cs Rb Tl Rb Tl Cs Rb Tl Cs Rb Tl Tl Cs, ×2, 27.28, +55.7
Cs Tl Rb Cs Tl Cs Rb Tl Rb Tl Cs Tl Rb Cs Rb Rb Tl Cs, ×2, 27.30, +55.5
Cs Tl Cs Rb Tl Cs Rb Tl Rb Tl Rb Rb Tl Cs Rb Cs Tl Cs, ×2, 27.26, +57.3
Cs Tl Cs Rb Tl Cs Rb Tl Rb Tl Cs Rb Tl Cs Cs Rb Tl Rb, ×2, 27.23, +56.2
Rb Tl Cs Cs Tl Cs Rb Tl Cs Tl Cs Rb Tl Cs Rb Rb Tl Rb, ×2, 27.27, +57.0
Cs Tl Rb Cs Tl Cs Tl Tl Rb Tl Cs Rb Tl Cs Rb Rb Rb Cs, ×2, 27.28, +55.5
Cs Tl Rb Cs Tl Rb Rb Tl Rb Tl Cs Rb Tl Cs Rb Cs Tl Cs, ×2, 27.20, +54.5
Cs Tl Rb Rb Tl Rb Rb Tl Rb Tl Cs Rb Tl Cs Cs Cs Tl Cs, ×2, 27.21, +56.4
Cs Tl Rb Cs Tl Rb Cs Tl Rb Tl Cs Rb Tl Rb Cs Rb Tl Cs, ×2, 27.24, +56.5
Cs Tl Cs Cs Tl Cs Cs Tl Rb Tl Rb Rb Tl Rb Rb Rb Tl Cs, ×2, 27.28, +56.9
Cs Tl Tl Rb Tl Cs Rb Tl Rb Tl Cs Rb Rb Cs Cs Rb Tl Cs, ×2, 27.30, +57.2
Cs Rb Tl Cs Rb Cs Tl Tl Cs Tl Rb Rb Tl Rb Cs Tl Rb Cs, ×2, 27.22, +55.9, left the framework
Cs Tl Rb Cs Tl Cs Cs Tl Cs Tl Rb Rb Tl Cs Rb Rb Tl Rb, ×2, 27.27, +56.6
Cs Tl Rb Cs Tl Cs Rb Tl Rb Tl Cs Rb Tl Cs Cs Rb Tl Rb, ×2, 27.19, +53.9
Cs Tl Rb Cs Tl Cs Rb Tl Rb Tl Rb Rb Tl Cs Rb Cs Tl Cs, ×2, 27.23, +54.8
Cs Tl Rb Rb Tl Cs Cs Tl Cs Tl Cs Rb Tl Rb Rb Rb Tl Cs, ×2, 27.24, +56.4
Cs Tl Cs Rb Tl Cs Cs Tl Rb Tl Cs Rb Tl Cs Rb Rb Tl Rb, ×2, 27.25, +56.6
Cs Tl Rb Rb Tl Cs Rb Tl Rb Tl Cs Cs Rb Cs Tl Rb Tl Cs, ×2, 27.30, +57.6
Rb Tl Cs Rb Tl Cs Rb Tl Rb Tl Cs Rb Tl Cs Rb Cs Tl Cs, ×2, 27.27, +57.4
Cs Tl Rb Cs Tl Rb Rb Tl Cs Tl Cs Rb Tl Cs Cs Rb Tl Rb, ×2, 27.21, +55.7
Cs Tl Rb Cs Rb Cs Rb Tl Rb Tl Cs Rb Tl Cs Rb Tl Tl Cs, ×2, 27.29, +55.7
Cs Tl Cs Rb Rb Tl Cs Tl Rb Tl Cs Rb Tl Cs Rb Tl Rb Cs, ×2, 27.23, +56.9
Cs Tl Rb Cs Rb Cs Rb Tl Tl Tl Cs Rb Tl Cs Rb Rb Tl Cs, ×2, 27.30, +55.7
Rb Tl Rb Cs Tl Cs Rb Tl Rb Tl Cs Rb Tl Cs Rb Cs Tl Cs, ×2, 27.22, +54.8
Cs Tl Rb Rb Tl Cs Cs Tl Rb Tl Rb Rb Tl Cs Rb Cs Tl Cs, ×2, 27.26, +57.2
Rb Tl Rb Cs Tl Cs Cs Tl Cs Tl Cs Rb Tl Cs Rb Rb Tl Rb, ×2, 27.26, +56.5
Cs Tl Rb Cs Tl Cs Rb Tl Cs Tl Rb Rb Tl Cs Cs Rb Tl Rb, ×2, 27.23, +56.2
Cs Tl Rb Cs Tl Cs Cs Tl Rb Tl Cs Rb Tl Cs Rb Rb Tl Rb, ×2, 27.21, +54.3
Rb Tl Cs Cs Tl Cs Rb Tl Cs Tl Cs Rb Tl Rb Rb Rb Tl Cs, ×2, 27.27, +56.7
Rb Tl Cs Cs Tl Cs Rb Tl Rb Tl Cs Cs Tl Cs Rb Rb Tl Rb, ×2, 27.27, +57.1
Cs Tl Rb Cs Tl Rb Cs Tl Rb Tl Cs Cs Tl Cs Rb Rb Tl Rb, ×2, 27.24, +56.7
Cs Tl Rb Cs Rb Cs Cs Tl Rb Tl Cs Tl Tl Cs Rb Rb Tl Rb, ×2, 27.31, +57.6
Rb Tl Rb Cs Tl Cs Rb Tl Rb Tl Rb Rb Tl Cs Cs Cs Tl Cs, ×2, 27.26, +57.2
Cs Tl Rb Cs Tl Cs Rb Tl Rb Tl Cs Cs Tl Rb Rb Rb Tl Cs, ×2, 27.20, +54.2
Cs Tl Cs Cs Tl Tl Rb Tl Rb Rb Cs Tl Tl Cs Rb Rb Rb Cs, ×2, 27.23, +57.2
Cs Tl Rb Cs Tl Cs Rb Tl Cs Tl Cs Rb Tl Cs Rb Rb Tl Rb, ×2, 27.19, +53.9
Cs Tl Rb Cs Tl Cs Rb Tl Cs Tl Cs Rb Rb Rb Rb Tl Tl Cs, ×2, 27.31, +56.8
Cs Rb Rb Rb Tl Cs Rb Tl Cs Tl Cs Rb Tl Cs Rb Tl Tl Cs, ×2, 27.31, +57.5
Cs Tl Rb Rb Tl Cs Rb Tl Cs Tl Cs Cs Tl Cs Rb Rb Tl Rb, ×2, 27.23, +56.0
Cs Tl Rb Rb Tl Cs Cs Tl Rb Tl Cs Tl Tl Cs Rb Rb Rb Cs, ×2, 27.32, +57.6
Cs Tl Rb Cs Tl Rb Cs Tl Rb Tl Rb Rb Tl Cs Rb Cs Tl Cs, ×2, 27.27, +57.3
Cs Tl Rb Cs Tl Rb Cs Tl Rb Tl Cs Rb Tl Cs Cs Rb Tl Rb, ×2, 27.23, +56.4
Cs Tl Cs Cs Tl Cs Cs Tl Rb Tl Rb Rb Tl Cs Rb Rb Tl Rb, ×2, 27.27, +56.9
Rb Tl Cs Cs Tl Cs Rb Tl Rb Tl Cs Rb Tl Cs Cs Rb Tl Rb, ×2, 27.27, +56.8
Cs Tl Rb Rb Tl Cs Rb Tl Cs Tl Cs Rb Rb Cs Tl Rb Tl Cs, ×2, 27.30, +57.6
Cs Tl Rb Cs Tl Rb Rb Tl Cs Tl Cs Rb Tl Rb Cs Rb Tl Cs, ×2, 27.20, +55.5
Cs Tl Tl Cs Tl Cs Rb Tl Rb Tl Cs Rb Tl Cs Rb Rb Rb Cs, ×2, 27.28, +55.4
Cs Tl Rb Rb Tl Cs Cs Tl Cs Tl Cs Rb Tl Cs Rb Rb Tl Rb, ×2, 27.23, +56.0
Cs Tl Rb Rb Tl Cs Rb Tl Rb Tl Cs Rb Tl Cs Rb Cs Tl Cs, ×2, 27.20, +54.5
Cs Tl Cs Cs Tl Rb Rb Tl Cs Tl Cs Rb Tl Rb Rb Rb Tl Cs, ×2, 27.24, +56.3
Cs Tl Rb Cs Tl Cs Cs Tl Rb Tl Cs Rb Tl Rb Rb Rb Tl Cs, ×2, 27.21, +54.6
Cs Tl Rb Rb Tl Cs Cs Tl Rb Tl Cs Rb Tl Rb Cs Rb Tl Cs, ×2, 27.25, +56.7
Cs Tl Rb Cs Tl Cs Rb Tl Rb Tl Cs Tl Tl Cs Rb Rb Rb Cs, ×2, 27.29, +55.6
Rb Tl Rb Cs Tl Rb Cs Tl Rb Tl Cs Rb Tl Cs Rb Cs Tl Cs, ×2, 27.27, +57.2
Cs Tl Cs Cs Tl Cs Rb Tl Rb Tl Rb Rb Tl Cs Cs Rb Tl Rb, ×2, 27.27, +56.7

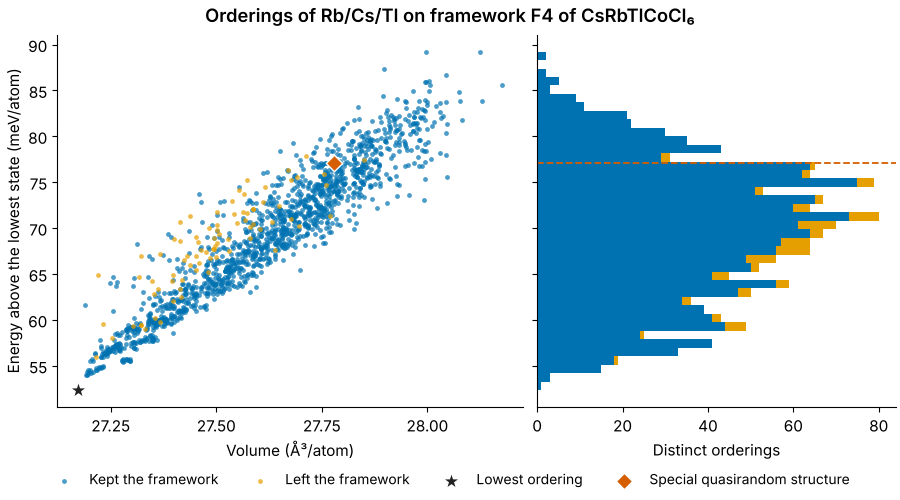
A sample of 1,517 orderings of Rb/Cs/Tl in the 60-atom cell of framework F4, weighted towards low energies, lies from +52.4 to +89.2 meV/atom once relaxed. The special quasirandom structure lies at +77.1. In 81 the atoms left the framework.
